# Phonon polaritons: Cs2SrRhCl7, polymorph S1

The nominal charges in Cs2SrRhCl7 are Cs +1, Sr +2, Rh +3 and Cl -1.

The modes are from r²SCAN+rVV10, and the response to a field from r²SCAN, in our DFT code. The log of the vibrations tells of the occupations.

Light and a polar vibration of the same frequency mix into a phonon polariton. Its wave vector is k = 2πν√ε(ν), where ε(ν) is ε∞ plus each mode's S/(ν₀² − ν²). The strengths S follow from the Born charges and the modes, and are printed in the log of the infrared spectrum.

With ε∞ of 3.114, 2.918 and 3.068 along x, y and z, and without damping, these give the following. A dash marks a negative permittivity, at which no wave travels. Only the diagonal is used, which is approximate in a crystal of this low symmetry.

| cm⁻¹ | ε xx | ε yy | ε zz | k/2π along x, y, z's fields (cm⁻¹) |
| --- | --- | --- | --- | --- |
| 5.4 | 44.52 | 6.34 | 5.35 | 36 14 12 |
| 10.4 | 65.74 | 6.50 | 5.37 | 84 27 24 |
| 15.4 | 2999.36 | 6.87 | 5.40 | 843 40 36 |
| 20.4 | -29.27 | 7.69 | 5.46 | – 57 48 |
| 25.4 | -3.34 | 10.84 | 5.54 | – 84 60 |
| 30.4 | 10.98 | -7.55 | 5.72 | 101 – 73 |
| 35.4 | 84.79 | 2.79 | 5.63 | 326 59 84 |
| 40.4 | -24.03 | 4.25 | 5.84 | – 83 98 |
| 45.4 | -8.90 | 5.09 | 6.07 | – 102 112 |
| 50.4 | -4.09 | 5.55 | 6.43 | – 119 128 |
| 55.4 | -1.24 | 6.41 | 6.85 | – 140 145 |
| 60.4 | -1.86 | 7.52 | 7.80 | – 166 169 |
| 65.4 | 0.28 | 11.64 | 10.51 | 35 223 212 |
| 70.4 | 1.25 | 9.25 | -15.64 | 79 214 – |
| 75.4 | 1.99 | 45.15 | 7.20 | 106 507 202 |
| 80.4 | 2.61 | -21.87 | 1.55 | 130 – 100 |
| 85.4 | 3.21 | -3.03 | 4.02 | 153 – 171 |
| 90.4 | 3.84 | -0.11 | 5.57 | 177 – 213 |
| 95.4 | 4.59 | 1.34 | 8.18 | 204 110 273 |
| 100.4 | 5.71 | 2.93 | 78.71 | 240 172 891 |
| 105.4 | 6.70 | -2.74 | 1.16 | 273 – 114 |
| 110.4 | 11.23 | 1.15 | 7.71 | 370 119 307 |
| 115.4 | 55.47 | 1.81 | -4.31 | 860 155 – |
| 120.4 | -10.75 | 2.16 | 1.35 | – 177 140 |
| 125.4 | -3.20 | 2.41 | 3.88 | – 195 247 |
| 130.4 | -0.98 | 2.61 | -12.23 | – 211 – |
| 135.4 | 0.11 | 2.80 | 0.54 | 46 227 100 |
| 140.4 | 0.78 | 3.05 | 1.66 | 124 245 181 |
| 145.4 | 1.25 | 2.76 | 2.18 | 162 242 215 |
| 150.4 | 1.54 | 3.13 | 2.52 | 187 266 239 |
| 155.4 | 1.86 | 3.08 | 3.33 | 212 273 284 |
| 160.4 | 2.10 | 3.41 | 2.93 | 233 296 275 |
| 165.4 | 2.31 | 3.77 | 3.11 | 251 321 292 |
| 170.4 | 2.54 | -18.18 | 3.30 | 271 – 309 |
| 175.4 | 2.78 | 3.33 | 3.38 | 292 320 323 |
| 180.4 | 3.12 | 3.79 | 3.55 | 318 351 340 |
| 185.4 | 4.24 | 4.27 | 3.71 | 382 383 357 |
| 190.4 | 3.59 | 5.06 | 3.89 | 361 428 375 |
| 195.4 | 9.35 | 7.91 | 4.12 | 597 549 396 |
| 200.4 | -0.13 | 1.65 | 4.44 | – 257 422 |
| 205.4 | 1.50 | 28.79 | 4.73 | 251 1102 446 |
| 210.4 | 1.98 | -1.33 | 7.58 | 296 – 579 |
| 215.4 | 2.24 | 4.46 | 3.08 | 322 455 378 |
| 220.4 | 2.41 | 1.12 | 4.58 | 342 233 472 |
| 225.4 | 2.54 | 1.66 | 5.75 | 359 290 541 |
| 230.4 | 2.64 | 1.96 | 8.13 | 375 323 657 |
| 235.4 | 2.74 | 2.16 | 24.24 | 389 346 1159 |
| 240.4 | 2.82 | 2.32 | -6.87 | 404 366 – |
| 245.4 | 2.90 | 2.44 | -0.80 | 418 383 – |
| 250.4 | 2.98 | 2.54 | 0.80 | 432 399 224 |
| 255.4 | 3.06 | 2.63 | 1.58 | 447 414 321 |
| 260.4 | 3.15 | 2.72 | 2.07 | 462 429 375 |
| 265.4 | 3.24 | 2.80 | 2.45 | 478 444 415 |
| 270.4 | 3.35 | 2.88 | 2.79 | 495 459 452 |
| 275.4 | 3.44 | 2.96 | 3.17 | 511 474 490 |
| 280.4 | 3.61 | 3.06 | 3.77 | 533 490 544 |
| 285.4 | 3.80 | 3.17 | 6.74 | 557 508 741 |
| 290.4 | 4.08 | 3.28 | 1.34 | 586 526 336 |
| 295.4 | 4.50 | 3.44 | 2.82 | 626 548 496 |
| 300.4 | 5.25 | 3.66 | 3.65 | 688 575 574 |
| 305.4 | 7.06 | 4.01 | 5.82 | 811 611 737 |
| 310.4 | 17.96 | 4.57 | 1.61 | 1316 663 394 |
| 315.4 | -7.07 | 6.03 | 4.01 | – 775 632 |
| 320.4 | -0.91 | 14.96 | 7.64 | – 1239 886 |
| 325.4 | 0.53 | -4.95 | -16.83 | 236 – – |
| 330.4 | 1.17 | -0.24 | -1.32 | 358 – – |
| 335.4 | 1.55 | 0.88 | 0.35 | 417 315 199 |
| 340.4 | 1.79 | 1.39 | 1.02 | 455 402 344 |
| 345.4 | 1.96 | 1.68 | 1.40 | 483 448 408 |
| 350.4 | 2.09 | 1.87 | 1.64 | 506 480 449 |
| 355.4 | 2.19 | 2.01 | 1.81 | 526 504 478 |
| 360.4 | 2.27 | 2.11 | 1.94 | 543 524 502 |
| 365.4 | 2.33 | 2.19 | 2.05 | 558 541 523 |
| 370.4 | 2.39 | 2.25 | 2.13 | 573 556 541 |
| 375.4 | 2.44 | 2.31 | 2.20 | 586 570 557 |
| 380.4 | 2.48 | 2.35 | 2.26 | 599 583 572 |
| 385.4 | 2.52 | 2.39 | 2.31 | 611 596 586 |
| 390.4 | 2.55 | 2.42 | 2.36 | 623 608 599 |
| 395.4 | 2.58 | 2.45 | 2.40 | 635 619 612 |
| 400.4 | 2.60 | 2.48 | 2.43 | 646 630 625 |
| 405.4 | 2.63 | 2.50 | 2.46 | 657 641 636 |
| 410.4 | 2.65 | 2.52 | 2.49 | 668 652 648 |
| 415.4 | 2.67 | 2.54 | 2.52 | 679 662 659 |

Where some of the whole tensor's principal values are negative and others positive the crystal is hyperbolic, and guides light on cones. These are the ranges over which the number of negative values stays the same, leaving out those narrower than 3 cm⁻¹:

| From (cm⁻¹) | To (cm⁻¹) | Signs |
| --- | --- | --- |
| 16 | 27 | one principal value negative |
| 29 | 32 | one principal value negative |
| 37 | 47 | one principal value negative |
| 47 | 52 | one principal value negative |
| 52 | 57 | one principal value negative |
| 59 | 64 | one principal value negative |
| 79 | 91 | one principal value negative |
| 113 | 116 | one principal value negative |
| 118 | 130 | one principal value negative |
| 130 | 134 | two negative |
| 206 | 212 | one principal value negative |
| 237 | 247 | one principal value negative |
| 312 | 322 | one principal value negative |
| 324 | 331 | two negative |

A flat face binds a surface polariton near where ε rises through −1, and a small sphere resonates where it rises through −2. Taking each axis as if it were isotropic, and leaving out crossings that lie within 1 cm⁻¹ of a mode with strength along that axis:

| Axis | ε = −1 (cm⁻¹) | ε = −2 (cm⁻¹) |
| --- | --- | --- |
| x | 26, 56, 62, 130, 200, 320 | 26, 54, 60, 128, 199, 319 |
| y | 32, 88, 106, 200, 211, 329 | 31, 87, 106, 199, 210 |
| z | 71, 104, 117, 133, 245, 289, 309, 331 | 71, 104, 116, 132, 244, 288, 309, 329 |

With a break of under 0.5 cm⁻¹ taken as none, the widest band in which ε is under −1 is 36.5–55.8 cm⁻¹ along x, 79.0–88.3 cm⁻¹ along y and 237.0–245.0 cm⁻¹ along z. Such a band can end within 1 cm⁻¹ of a mode, and so at a crossing that the table leaves out.

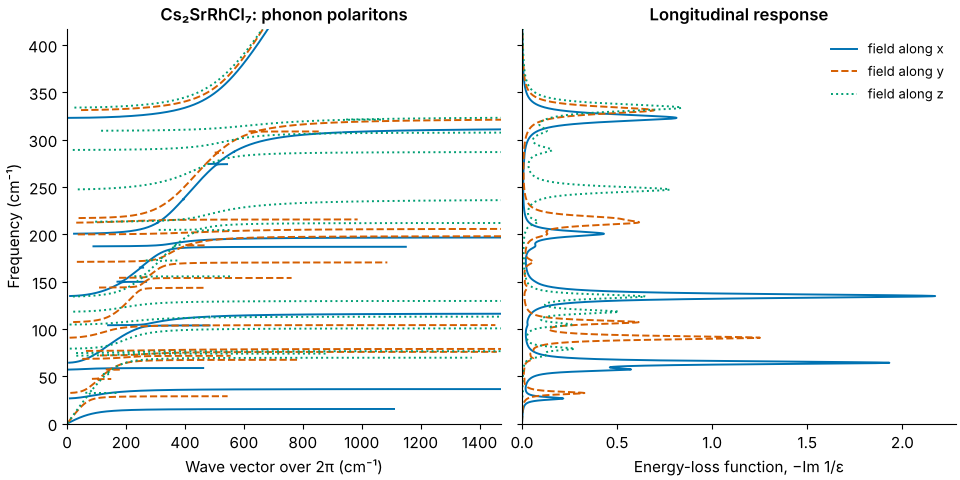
Left: the dispersion of light in polymorph S1 of Cs2SrRhCl7, without damping, for a field along each Cartesian axis. No wave travels where a curve is missing. Right: the energy-loss function with the assumed widths, which peaks at the longitudinal frequencies.

The widest ranges over which it is hyperbolic without a break, on a grid with steps of 0.07 cm⁻¹, are 113–135, 312–334 and 37–57 cm⁻¹.
